# Thermal expansion and heat capacity: Hg3Bi5Cl28, polymorph S370

The nominal charges in Hg3Bi5Cl28 are Hg +1, Bi +5 and Cl -1.

The phonons here are calculated in the learned interatomic potential that was used for the structure search.

A harmonic crystal doesn't expand. A real one does because its frequencies change with strain, so that straining it can lower the phonons' free energy at the cost of some elastic energy. Two routes are taken. The first expands to first order about the static structure, which gives every direction. The second finds the least of the free energy over several volumes, which also gives the bulk modulus against temperature, but it keeps the static shape of the cell at each volume. Neither includes the change of frequency that the phonons' own amplitudes bring.

## Polymorph S370

The structure (P1, 36 atoms) was taken from DFT and relaxed again in the learned potential, since phonons need a structure at rest in the forces that are used. Its volume went from 27.932 to 28.117 Å³ per atom, a change of 0.7%, and the furthest that an atom moved within the cell was 0.162 Å. The conventional cell is then a = 10.432, b = 10.418 and c = 10.514 Å, with α = 66.9°, β = 75.3° and γ = 79.6°.

The force constants come from moving each of the 36 atoms of the primitive cell by ±0.02 Å along three axes, in a supercell of 1620 atoms whose shortest repeat is 37.9 Å. On a mesh of 8×8×8 wave vectors, which avoids Γ, the frequencies reach 16.34 THz and average 4.18 THz. As interpolated, the lowest is imaginary, at 0.16i THz, and the 0.04% of the modes that are imaginary or under 0.1 THz are left out of every sum.

The softest interpolated modes were calculated again in supercells that hold their wave vectors, which are given in the conventional cell's reciprocal axes.

| q | Atoms in the supercell | Lowest mode as interpolated (THz) | Calculated directly (THz) |
| --- | --- | --- | --- |
| (1/5, 1/10, 1/10) | 360 | 0.18i | 0.17 |
| (−1/4, −1/8, −1/8) | 288 | 0.15i | 0.21 |

The mesh's modes are spread as follows, per atom of the crystal. Each mode is divided among the elements by their shares of its kinetic energy.

| Frequency (THz) | All | Cl | Hg | Bi |
| --- | --- | --- | --- | --- |
| 0.00 to 0.54 | 0.0667 | 0.0229 | 0.0203 | 0.0236 |
| 0.54 to 1.09 | 0.2986 | 0.0983 | 0.1032 | 0.0971 |
| 1.09 to 1.63 | 0.3265 | 0.1730 | 0.0568 | 0.0967 |
| 1.63 to 2.18 | 0.2819 | 0.2025 | 0.0291 | 0.0503 |
| 2.18 to 2.72 | 0.2852 | 0.2342 | 0.0090 | 0.0420 |
| 2.72 to 3.27 | 0.2929 | 0.2617 | 0.0056 | 0.0256 |
| 3.27 to 3.81 | 0.2435 | 0.2260 | 0.0021 | 0.0154 |
| 3.81 to 4.36 | 0.2035 | 0.1929 | 0.0014 | 0.0091 |
| 4.36 to 4.90 | 0.1670 | 0.1589 | 0.0010 | 0.0071 |
| 4.90 to 5.45 | 0.0838 | 0.0771 | 0.0006 | 0.0061 |
| 5.45 to 5.99 | 0.0278 | 0.0243 | 0.0002 | 0.0033 |
| 5.99 to 6.54 | 0.0840 | 0.0780 | 0.0002 | 0.0058 |
| 6.54 to 7.08 | 0.0827 | 0.0773 | 0.0001 | 0.0053 |
| 7.08 to 7.62 | 0.0460 | 0.0438 | 0.0000 | 0.0021 |
| 7.62 to 8.17 | 0.1147 | 0.1072 | 0.0003 | 0.0072 |
| 8.17 to 8.71 | 0.0545 | 0.0491 | 0.0001 | 0.0053 |
| 8.71 to 9.26 | 0.0626 | 0.0585 | 0.0003 | 0.0038 |
| 9.26 to 9.80 | 0.0833 | 0.0715 | 0.0060 | 0.0059 |
| 9.80 to 10.35 | 0.0556 | 0.0506 | 0.0002 | 0.0048 |
| 10.35 to 10.89 | 0.0278 | 0.0209 | 0.0068 | 0.0001 |
| 10.89 to 11.44 | 0.0278 | 0.0212 | 0.0065 | 0.0000 |
| 15.79 to 16.34 | 0.0833 | 0.0833 | 0.0000 | 0.0000 |

### Heat capacity and entropy

With x = hν/kT, a mode adds k·x²eˣ/(eˣ − 1)² to the heat capacity, k[x/(eˣ − 1) − ln(1 − e⁻ˣ)] to the entropy, and hν/2 + kT ln(1 − e⁻ˣ) to the free energy. These are averaged over the mesh, and given per atom. The mean square frequency is 28.91 THz², which corresponds to a Debye temperature of (h/k)·√(5⟨ν²⟩/3) = 333 K.

| T (K) | Free energy (meV) | Energy (meV) | Entropy (k) | Cv (k) | Cv (J/(g K)) |
| --- | --- | --- | --- | --- | --- |
| 0 | 25.91 | 25.91 | 0.0000 | 0.0000 | 0.0000 |
| 30 | 25.36 | 26.86 | 0.5813 | 0.8837 | 0.1002 |
| 40 | 24.73 | 27.76 | 0.8781 | 1.1849 | 0.1344 |
| 50 | 23.85 | 28.89 | 1.1701 | 1.4334 | 0.1626 |
| 75 | 20.59 | 32.50 | 1.8428 | 1.8803 | 0.2133 |
| 100 | 15.97 | 36.88 | 2.4262 | 2.1700 | 0.2461 |
| 125 | 10.19 | 41.78 | 2.9329 | 2.3666 | 0.2684 |
| 150 | 3.38 | 47.04 | 3.3773 | 2.5044 | 0.2840 |
| 200 | −12.84 | 58.24 | 4.1239 | 2.6774 | 0.3036 |
| 250 | −31.96 | 70.00 | 4.7329 | 2.7759 | 0.3148 |
| 300 | −53.48 | 82.10 | 5.2447 | 2.8363 | 0.3217 |
| 350 | −77.05 | 94.42 | 5.6851 | 2.8756 | 0.3261 |
| 400 | −102.40 | 106.87 | 6.0710 | 2.9025 | 0.3292 |
| 450 | −129.31 | 119.42 | 6.4140 | 2.9215 | 0.3313 |
| 500 | −157.62 | 132.04 | 6.7226 | 2.9355 | 0.3329 |
| 600 | −217.93 | 157.42 | 7.2596 | 2.9543 | 0.3350 |
| 700 | −282.50 | 182.93 | 7.7159 | 2.9658 | 0.3364 |
| 800 | −350.74 | 208.52 | 8.1125 | 2.9734 | 0.3372 |
| 900 | −422.19 | 234.17 | 8.4630 | 2.9787 | 0.3378 |
| 1000 | −496.49 | 259.86 | 8.7770 | 2.9825 | 0.3382 |

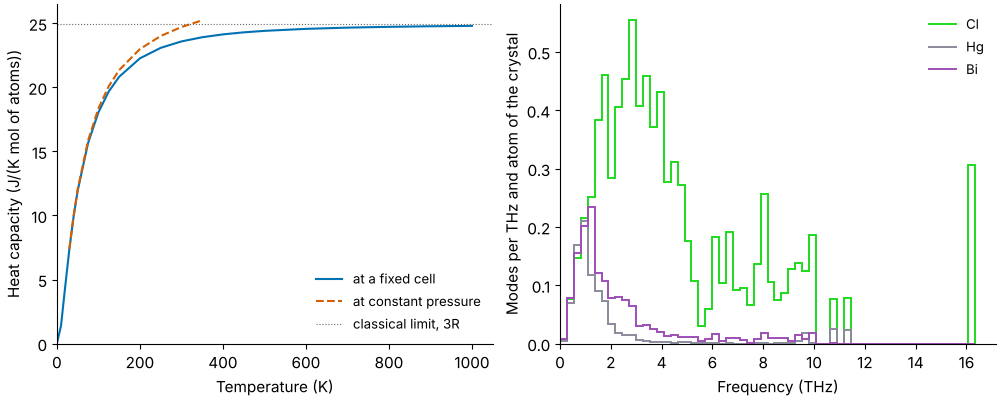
The lattice's heat capacity in S370 (left), and the density of the phonons from which it comes, divided among the elements by their shares of each mode's kinetic energy (right). The curve at constant pressure ends before the strain from warming passes 1.7% in the mean or 3% in one direction.

### Stiffness

The cell was strained by ±0.6% in each of the six Voigt directions, with shears as engineering strains, and its atoms were relaxed each time. x, y and z are the Cartesian axes in which the conventional cell's unit vectors are a = (−0.181, −0.983, 0.000), b = (−1.000, 0.000, 0.000), c = (−0.393, −0.185, −0.901). Stresses are in GPa, and positive in tension.

| Strain | xx | yy | zz | yz | xz | xy | Energy (meV/atom) | Largest shift (Å) |
| --- | --- | --- | --- | --- | --- | --- | --- | --- |
| +xx | 0.088 | 0.053 | 0.043 | −0.010 | 0.007 | −0.008 | 0.047 | 0.029 |
| −xx | −0.096 | −0.054 | −0.049 | 0.011 | −0.009 | 0.009 | 0.051 | 0.030 |
| +yy | 0.051 | 0.108 | 0.056 | 0.022 | −0.005 | −0.007 | 0.058 | 0.025 |
| −yy | −0.058 | −0.114 | −0.064 | −0.023 | 0.002 | 0.007 | 0.059 | 0.029 |
| +zz | 0.044 | 0.058 | 0.101 | 0.017 | −0.003 | −0.006 | 0.053 | 0.021 |
| −zz | −0.049 | −0.061 | −0.110 | −0.017 | 0.000 | 0.005 | 0.058 | 0.021 |
| +yz | −0.011 | 0.022 | 0.016 | 0.044 | −0.010 | −0.005 | 0.023 | 0.018 |
| −yz | 0.010 | −0.024 | −0.018 | −0.044 | 0.011 | 0.005 | 0.023 | 0.017 |
| +xz | 0.007 | −0.003 | −0.004 | −0.010 | 0.036 | −0.006 | 0.019 | 0.024 |
| −xz | −0.010 | 0.004 | 0.000 | 0.011 | −0.038 | 0.005 | 0.020 | 0.017 |
| +xy | −0.009 | −0.007 | −0.006 | −0.005 | −0.006 | 0.030 | 0.016 | 0.020 |
| −xy | 0.008 | 0.006 | 0.005 | 0.005 | 0.005 | −0.030 | 0.017 | 0.019 |

Each column of the stiffness is the difference between two such stresses over 0.012. So C₁₁ = (0.088 − (−0.096))/0.012 = 15.3 GPa. Making the matrix symmetric and giving it the relaxed structure's symmetry changes no entry by more than 0.1 GPa.

| C (GPa) | xx | yy | zz | yz | xz | xy |
| --- | --- | --- | --- | --- | --- | --- |
| xx | 15.3 | 9.0 | 7.7 | −1.8 | 1.4 | −1.4 |
| yy | 9.0 | 18.5 | 10.0 | 3.8 | −0.6 | −1.1 |
| zz | 7.7 | 10.0 | 17.5 | 2.8 | −0.3 | −0.9 |
| yz | −1.8 | 3.8 | 2.8 | 7.3 | −1.7 | −0.8 |
| xz | 1.4 | −0.6 | −0.3 | −1.7 | 6.2 | −0.9 |
| xy | −1.4 | −1.1 | −0.9 | −0.8 | −0.9 | 5.0 |

Its least eigenvalue is 3.0 GPa, so it resists every strain. Its inverse is the compliance S, and one over the sum of S's upper left nine entries is the static bulk modulus under even pressure, 11.0 GPa.

### Grüneisen parameters

The force constants were calculated again in each of the twelve strained cells. A mode with eigenvector e and angular frequency ω then has γᵢ = −⟨e|∂D/∂εᵢ|e⟩/(2ω²) = −∂ln ω/∂εᵢ, where D is the dynamical matrix, and its volume parameter is the mean of γ along x, y and z. The optical modes at Γ are these. Modes within 0.005 THz share their mean. No separate long-range electric term is added to the phonons, so the splitting of longitudinal from transverse optical modes is missing at Γ and rough near it.

| Mode | THz | Mostly | γ xx | γ yy | γ zz | γ volume |
| --- | --- | --- | --- | --- | --- | --- |
| 4 | 0.54 | Hg 54% | −2.82 | 1.05 | 0.24 | −0.51 |
| 5 | 0.61 | Hg 44% | 3.33 | −1.02 | −1.07 | 0.41 |
| 6 | 0.69 | Bi 41% | 0.88 | 2.66 | 0.58 | 1.37 |
| 7 | 0.78 | Cl 44% | 2.00 | 1.07 | −0.72 | 0.78 |
| 8 | 0.84 | Bi 48% | 2.01 | 4.13 | 0.66 | 2.26 |
| 9 | 0.89 | Hg 50% | 1.45 | 1.65 | 2.29 | 1.80 |
| 10 | 0.93 | Hg 40% | 1.66 | 1.36 | 0.23 | 1.08 |
| 11 | 0.99 | Hg 45% | 1.28 | 0.64 | 1.66 | 1.19 |
| 12 | 1.03 | Bi 44% | 0.99 | 0.70 | 0.68 | 0.79 |
| 13 | 1.05 | Cl 40% | 1.48 | 1.38 | 0.51 | 1.12 |
| 14 | 1.09 | Bi 40% | 0.70 | 1.55 | 1.51 | 1.26 |
| 15 | 1.14 | Cl 41% | 1.34 | 0.62 | 1.41 | 1.12 |
| 16 | 1.20 | Bi 49% | 1.69 | 1.30 | 0.54 | 1.18 |
| 17 | 1.22 | Bi 48% | 1.49 | 0.57 | 2.10 | 1.38 |
| 18 | 1.23 | Cl 56% | 1.50 | 2.52 | 0.37 | 1.46 |
| 19 | 1.28 | Hg 55% | 0.97 | 1.47 | 0.90 | 1.11 |
| 20 | 1.37 | Cl 65% | 2.55 | 0.68 | 1.06 | 1.43 |
| 21 | 1.39 | Cl 73% | 1.90 | 0.74 | 0.79 | 1.14 |
| 22 | 1.48 | Cl 45% | 1.68 | 2.79 | 1.62 | 2.03 |
| 23 | 1.52 | Cl 82% | 3.16 | 0.29 | 2.06 | 1.83 |
| 24 | 1.54 | Cl 60% | 0.82 | 1.73 | 1.27 | 1.27 |
| 25 | 1.60 | Cl 81% | 1.84 | 3.31 | 1.77 | 2.30 |
| 26 | 1.67 | Cl 57% | 0.42 | 1.79 | 1.31 | 1.17 |
| 27 | 1.72 | Cl 70% | 1.71 | 1.16 | 2.27 | 1.71 |
| 28 | 1.76 | Cl 80% | 2.10 | 1.26 | 2.65 | 2.00 |
| 29 | 1.78 | Cl 61% | 1.41 | 1.43 | 1.34 | 1.39 |
| 30 | 1.86 | Cl 58% | 1.80 | 1.14 | 1.77 | 1.57 |
| 31 | 1.89 | Cl 79% | 1.81 | 1.00 | 1.63 | 1.48 |
| 32 | 1.91 | Cl 69% | 2.12 | 1.93 | 1.57 | 1.87 |
| 33 | 1.99 | Cl 66% | 0.89 | 1.35 | 1.57 | 1.27 |
| 34 | 2.04 | Cl 75% | 1.10 | 0.65 | 1.67 | 1.14 |
| 35 | 2.09 | Cl 82% | 1.44 | 0.64 | 1.84 | 1.31 |
| 36 | 2.21 | Cl 74% | 1.16 | 1.24 | 1.09 | 1.16 |
| 37 | 2.25 | Cl 88% | 1.36 | 1.42 | 1.36 | 1.38 |
| 38 | 2.33 | Cl 82% | 0.66 | 0.51 | 1.08 | 0.75 |
| 39 | 2.35 | Cl 84% | 0.64 | 1.00 | 1.02 | 0.89 |
| 40 | 2.40 | Cl 84% | 0.87 | 1.37 | 1.37 | 1.20 |
| 41 | 2.43 | Cl 85% | 1.69 | 2.01 | 1.84 | 1.85 |
| 42 | 2.50 | Cl 62% | 1.18 | 1.67 | 1.26 | 1.37 |
| 43 | 2.54 | Cl 79% | 0.78 | 1.61 | 1.36 | 1.25 |
| 44 | 2.60 | Cl 85% | 1.63 | 2.17 | 1.41 | 1.74 |
| 45 | 2.66 | Cl 81% | 1.17 | 1.80 | 1.20 | 1.39 |
| 46 | 2.68 | Cl 93% | 1.38 | 1.99 | 0.79 | 1.38 |
| 47 | 2.77 | Cl 88% | 1.37 | 0.92 | 1.37 | 1.22 |
| 48 | 2.79 | Cl 91% | 0.90 | 1.05 | 2.13 | 1.36 |
| 49 | 2.86 | Cl 90% | 1.29 | 1.33 | 0.96 | 1.19 |
| 50 | 2.93 | Cl 92% | 1.44 | 1.35 | 1.20 | 1.33 |
| 51 | 2.96 | Cl 86% | 1.31 | 1.47 | 1.40 | 1.40 |
| 52 | 3.00 | Cl 93% | 1.16 | 1.00 | 1.00 | 1.05 |
| 53 | 3.01 | Cl 88% | 1.34 | 0.56 | 0.73 | 0.88 |
| 54 | 3.10 | Cl 90% | 1.22 | 1.47 | 1.63 | 1.44 |
| 55 | 3.16 | Cl 92% | 0.73 | 1.06 | 1.26 | 1.02 |
| 56 | 3.28 | Cl 91% | 1.14 | 1.58 | 1.52 | 1.41 |
| 57 | 3.31 | Cl 92% | 1.21 | 0.89 | 0.85 | 0.99 |
| 58 | 3.35 | Cl 93% | 0.65 | 0.85 | 0.74 | 0.75 |
| 59 | 3.40 | Cl 93% | 1.00 | 1.32 | 1.08 | 1.14 |
| 60 | 3.44 | Cl 91% | 1.35 | 1.30 | 1.02 | 1.22 |
| 61 | 3.50 | Cl 90% | 1.22 | 1.25 | 1.57 | 1.35 |
| 62 | 3.55 | Cl 97% | 1.58 | 1.73 | 1.36 | 1.56 |
| 63 | 3.64 | Cl 93% | 1.31 | 1.03 | 0.95 | 1.09 |
| 64 | 3.70 | Cl 94% | 1.87 | 1.21 | 1.25 | 1.44 |
| 65 | 3.80 | Cl 93% | 0.91 | 0.93 | 1.14 | 0.99 |
| 66 | 3.86 | Cl 93% | 1.05 | 1.16 | 1.44 | 1.22 |
| 67 | 3.90 | Cl 93% | 1.40 | 0.71 | 1.06 | 1.06 |
| 68 | 3.96 | Cl 93% | 1.02 | 1.18 | 1.05 | 1.08 |
| 69 | 4.02 | Cl 97% | 1.62 | 1.71 | 0.77 | 1.37 |
| 70 | 4.10 | Cl 96% | 1.25 | 1.07 | 1.36 | 1.22 |
| 71 | 4.14 | Cl 97% | 1.41 | 1.41 | 1.07 | 1.30 |
| 72 | 4.15 | Cl 97% | 0.98 | 0.68 | 1.10 | 0.92 |
| 73 | 4.42 | Cl 93% | 1.03 | 1.11 | 0.97 | 1.04 |
| 74 | 4.48 | Cl 97% | 1.05 | 1.36 | 1.37 | 1.26 |
| 75 | 4.57 | Cl 96% | 1.66 | 1.53 | 1.34 | 1.51 |
| 76 | 4.65 | Cl 94% | 1.22 | 1.19 | 1.26 | 1.23 |
| 77 | 4.70 | Cl 96% | 1.54 | 1.32 | 1.08 | 1.31 |
| 78 | 4.77 | Cl 96% | 1.35 | 1.39 | 1.35 | 1.36 |
| 79 | 4.99 | Cl 94% | 1.77 | 0.80 | 1.47 | 1.34 |
| 80 | 5.15 | Cl 93% | 1.14 | 1.62 | 1.27 | 1.34 |
| 81 | 5.30 | Cl 91% | 0.58 | 1.01 | 1.12 | 0.90 |
| 82 | 5.56 | Cl 87% | 0.51 | 0.75 | 0.69 | 0.65 |
| 83 | 6.01 | Cl 90% | 0.98 | 1.26 | 0.87 | 1.04 |
| 84 | 6.09 | Cl 92% | 0.49 | 0.73 | 0.79 | 0.67 |
| 85 | 6.37 | Cl 96% | 0.32 | 0.41 | 0.14 | 0.29 |
| 86 | 6.57 | Cl 96% | 0.44 | 0.16 | 0.03 | 0.21 |
| 87 | 6.72 | Cl 95% | 0.58 | 0.41 | 0.29 | 0.43 |
| 88 | 6.85 | Cl 91% | 0.49 | 0.49 | 0.36 | 0.45 |
| 89 | 7.19 | Cl 93% | 0.41 | 0.22 | 0.21 | 0.28 |
| 90 | 7.55 | Cl 98% | −0.59 | −0.16 | −0.19 | −0.31 |
| 91 | 7.73 | Cl 94% | −0.68 | −0.92 | −0.47 | −0.69 |
| 92 | 7.90 | Cl 92% | −0.45 | −0.38 | −0.80 | −0.54 |
| 93 | 8.05 | Cl 97% | −0.76 | −0.66 | −0.68 | −0.70 |
| 94 | 8.10 | Cl 91% | −0.49 | −0.50 | −0.47 | −0.49 |
| 95 | 8.36 | Cl 92% | −0.49 | −0.92 | −0.40 | −0.60 |
| 96 | 8.60 | Cl 89% | −0.13 | −0.42 | −0.44 | −0.33 |
| 97 | 8.96 | Cl 89% | −0.20 | −0.46 | −0.32 | −0.33 |
| 98 | 9.13 | Cl 99% | −0.43 | 0.04 | −0.59 | −0.33 |
| 99 | 9.34 | Cl 88% | −0.11 | −0.41 | −0.21 | −0.24 |
| 100 | 9.50 | Cl 90% | −0.23 | −0.11 | −0.18 | −0.17 |
| 101 | 9.60 | Cl 79% | −0.95 | −0.87 | −0.92 | −0.91 |
| 102 | 9.83 | Cl 95% | −0.04 | 0.05 | 0.18 | 0.07 |
| 103 | 9.90 | Cl 88% | 0.07 | 0.27 | 0.01 | 0.12 |
| 104 | 10.69 | Cl 75% | −0.39 | 0.07 | −0.51 | −0.28 |
| 105 | 11.36 | Cl 76% | −0.08 | −0.05 | 0.23 | 0.03 |
| 106 | 16.13 | Cl 100% | −0.02 | 0.12 | 0.20 | 0.10 |
| 107 | 16.32 | Cl 100% | 0.09 | 0.12 | 0.06 | 0.09 |
| 108 | 16.33 | Cl 100% | 0.06 | 0.07 | 0.06 | 0.06 |

Over the whole mesh, with the branches numbered by frequency at each wave vector:

| Branch | Range (THz) | Mean γ | Its standard deviation | Heat capacity at 300 K (k) | Mostly |
| --- | --- | --- | --- | --- | --- |
| 1 | 0.16i to 0.48 | 1.49 | 1.19 | 0.965 | Bi 37% |
| 2 | 0.09 to 0.54 | 1.56 | 0.89 | 0.996 | Bi 35% |
| 3 | 0.15 to 0.62 | 1.26 | 0.86 | 0.999 | Bi 34% |
| 4 | 0.53 to 0.70 | 1.20 | 0.85 | 0.999 | Hg 37% |
| 5 | 0.60 to 0.74 | 1.35 | 0.66 | 0.999 | Hg 40% |
| 6 | 0.66 to 0.78 | 1.75 | 0.52 | 0.999 | Hg 35% |
| 7 | 0.74 to 0.83 | 1.61 | 0.57 | 0.999 | Bi 34% |
| 8 | 0.80 to 0.87 | 1.37 | 0.35 | 0.999 | Hg 37% |
| 9 | 0.84 to 0.95 | 1.48 | 0.32 | 0.998 | Hg 35% |
| 10 | 0.89 to 0.97 | 1.44 | 0.33 | 0.998 | Hg 36% |
| 11 | 0.93 to 1.00 | 1.30 | 0.31 | 0.998 | Hg 36% |
| 12 | 0.98 to 1.04 | 1.28 | 0.35 | 0.998 | Cl 37% |
| 13 | 1.02 to 1.09 | 1.32 | 0.35 | 0.998 | Cl 39% |
| 14 | 1.07 to 1.14 | 1.25 | 0.26 | 0.997 | Cl 42% |
| 15 | 1.09 to 1.18 | 1.24 | 0.24 | 0.997 | Bi 41% |
| 16 | 1.13 to 1.22 | 1.17 | 0.24 | 0.997 | Bi 43% |
| 17 | 1.20 to 1.27 | 1.17 | 0.25 | 0.997 | Bi 45% |
| 18 | 1.23 to 1.32 | 1.41 | 0.20 | 0.997 | Cl 45% |
| 19 | 1.29 to 1.38 | 1.34 | 0.22 | 0.996 | Cl 46% |
| 20 | 1.33 to 1.42 | 1.35 | 0.24 | 0.996 | Cl 55% |
| 21 | 1.39 to 1.47 | 1.55 | 0.32 | 0.996 | Cl 64% |
| 22 | 1.43 to 1.52 | 1.66 | 0.30 | 0.995 | Cl 63% |
| 23 | 1.48 to 1.57 | 1.59 | 0.30 | 0.995 | Cl 67% |
| 24 | 1.53 to 1.60 | 1.61 | 0.39 | 0.995 | Cl 66% |
| 25 | 1.57 to 1.65 | 2.00 | 0.33 | 0.994 | Cl 73% |
| 26 | 1.61 to 1.71 | 1.63 | 0.24 | 0.994 | Cl 69% |
| 27 | 1.67 to 1.74 | 1.72 | 0.21 | 0.994 | Cl 72% |
| 28 | 1.71 to 1.78 | 1.63 | 0.23 | 0.994 | Cl 72% |
| 29 | 1.75 to 1.82 | 1.68 | 0.21 | 0.993 | Cl 72% |
| 30 | 1.79 to 1.87 | 1.62 | 0.17 | 0.993 | Cl 71% |
| 31 | 1.83 to 1.91 | 1.70 | 0.23 | 0.993 | Cl 75% |
| 32 | 1.87 to 1.98 | 1.50 | 0.18 | 0.992 | Cl 72% |
| 33 | 1.91 to 2.02 | 1.46 | 0.23 | 0.992 | Cl 69% |
| 34 | 1.99 to 2.09 | 1.40 | 0.22 | 0.991 | Cl 69% |
| 35 | 2.07 to 2.20 | 1.31 | 0.16 | 0.990 | Cl 77% |
| 36 | 2.16 to 2.25 | 1.25 | 0.19 | 0.990 | Cl 82% |
| 37 | 2.21 to 2.31 | 1.33 | 0.16 | 0.989 | Cl 79% |
| 38 | 2.28 to 2.35 | 1.20 | 0.17 | 0.989 | Cl 80% |
| 39 | 2.32 to 2.41 | 1.22 | 0.21 | 0.988 | Cl 81% |
| 40 | 2.36 to 2.48 | 1.35 | 0.19 | 0.988 | Cl 82% |
| 41 | 2.43 to 2.52 | 1.27 | 0.16 | 0.987 | Cl 84% |
| 42 | 2.48 to 2.57 | 1.32 | 0.16 | 0.987 | Cl 83% |
| 43 | 2.51 to 2.61 | 1.34 | 0.15 | 0.986 | Cl 83% |
| 44 | 2.57 to 2.67 | 1.36 | 0.16 | 0.986 | Cl 84% |
| 45 | 2.59 to 2.70 | 1.33 | 0.13 | 0.985 | Cl 85% |
| 46 | 2.66 to 2.77 | 1.13 | 0.17 | 0.984 | Cl 85% |
| 47 | 2.73 to 2.84 | 1.16 | 0.16 | 0.984 | Cl 87% |
| 48 | 2.78 to 2.87 | 1.18 | 0.12 | 0.983 | Cl 88% |
| 49 | 2.83 to 2.91 | 1.18 | 0.15 | 0.983 | Cl 87% |
| 50 | 2.85 to 2.94 | 1.22 | 0.12 | 0.982 | Cl 88% |
| 51 | 2.89 to 2.98 | 1.21 | 0.13 | 0.982 | Cl 88% |
| 52 | 2.96 to 3.03 | 1.18 | 0.10 | 0.981 | Cl 90% |
| 53 | 3.00 to 3.11 | 1.18 | 0.09 | 0.980 | Cl 90% |
| 54 | 3.05 to 3.19 | 1.19 | 0.18 | 0.979 | Cl 92% |
| 55 | 3.14 to 3.25 | 1.21 | 0.16 | 0.978 | Cl 93% |
| 56 | 3.20 to 3.30 | 1.19 | 0.19 | 0.978 | Cl 93% |
| 57 | 3.25 to 3.34 | 1.17 | 0.19 | 0.977 | Cl 93% |
| 58 | 3.29 to 3.42 | 1.19 | 0.17 | 0.976 | Cl 93% |
| 59 | 3.36 to 3.46 | 1.14 | 0.14 | 0.975 | Cl 93% |
| 60 | 3.42 to 3.54 | 1.18 | 0.14 | 0.975 | Cl 92% |
| 61 | 3.49 to 3.60 | 1.32 | 0.17 | 0.974 | Cl 93% |
| 62 | 3.53 to 3.66 | 1.28 | 0.16 | 0.973 | Cl 92% |
| 63 | 3.62 to 3.72 | 1.24 | 0.16 | 0.972 | Cl 92% |
| 64 | 3.71 to 3.80 | 1.25 | 0.14 | 0.970 | Cl 94% |
| 65 | 3.76 to 3.86 | 1.20 | 0.14 | 0.970 | Cl 94% |
| 66 | 3.82 to 3.90 | 1.08 | 0.14 | 0.969 | Cl 95% |
| 67 | 3.88 to 3.96 | 1.01 | 0.12 | 0.968 | Cl 95% |
| 68 | 3.95 to 4.03 | 1.10 | 0.09 | 0.967 | Cl 95% |
| 69 | 4.00 to 4.08 | 1.18 | 0.09 | 0.966 | Cl 95% |
| 70 | 4.05 to 4.19 | 1.14 | 0.09 | 0.965 | Cl 94% |
| 71 | 4.14 to 4.30 | 1.16 | 0.12 | 0.963 | Cl 95% |
| 72 | 4.16 to 4.40 | 1.19 | 0.09 | 0.962 | Cl 95% |
| 73 | 4.39 to 4.49 | 1.31 | 0.11 | 0.959 | Cl 95% |
| 74 | 4.46 to 4.57 | 1.27 | 0.10 | 0.958 | Cl 96% |
| 75 | 4.51 to 4.63 | 1.33 | 0.11 | 0.956 | Cl 95% |
| 76 | 4.60 to 4.70 | 1.39 | 0.13 | 0.955 | Cl 95% |
| 77 | 4.69 to 4.86 | 1.36 | 0.10 | 0.953 | Cl 95% |
| 78 | 4.77 to 4.93 | 1.32 | 0.06 | 0.951 | Cl 96% |
| 79 | 4.94 to 5.13 | 1.29 | 0.07 | 0.948 | Cl 93% |
| 80 | 5.08 to 5.21 | 1.32 | 0.11 | 0.945 | Cl 92% |
| 81 | 5.21 to 5.44 | 0.81 | 0.11 | 0.942 | Cl 91% |
| 82 | 5.53 to 5.97 | 0.76 | 0.07 | 0.932 | Cl 87% |
| 83 | 6.01 to 6.08 | 0.28 | 0.20 | 0.926 | Cl 95% |
| 84 | 6.10 to 6.28 | 1.31 | 0.14 | 0.922 | Cl 87% |
| 85 | 6.37 to 6.39 | 0.31 | 0.01 | 0.918 | Cl 96% |
| 86 | 6.52 to 6.64 | 0.20 | 0.07 | 0.912 | Cl 97% |
| 87 | 6.66 to 6.78 | 0.55 | 0.10 | 0.909 | Cl 93% |
| 88 | 6.85 to 6.92 | 0.35 | 0.10 | 0.905 | Cl 90% |
| 89 | 7.16 to 7.21 | 0.31 | 0.04 | 0.897 | Cl 93% |
| 90 | 7.50 to 7.67 | −0.03 | 0.06 | 0.886 | Cl 98% |
| 91 | 7.69 to 7.75 | −0.74 | 0.03 | 0.882 | Cl 93% |
| 92 | 7.87 to 8.01 | −0.58 | 0.03 | 0.876 | Cl 92% |
| 93 | 8.03 to 8.08 | −0.69 | 0.05 | 0.873 | Cl 96% |
| 94 | 8.09 to 8.22 | −0.50 | 0.06 | 0.870 | Cl 91% |
| 95 | 8.35 to 8.46 | −0.55 | 0.03 | 0.862 | Cl 91% |
| 96 | 8.60 to 8.78 | −0.35 | 0.03 | 0.853 | Cl 88% |
| 97 | 8.91 to 9.04 | −0.31 | 0.02 | 0.845 | Cl 89% |
| 98 | 9.13 to 9.15 | −0.34 | 0.01 | 0.840 | Cl 99% |
| 99 | 9.33 to 9.41 | −0.24 | 0.03 | 0.832 | Cl 88% |
| 100 | 9.50 to 9.55 | −0.27 | 0.05 | 0.827 | Cl 89% |
| 101 | 9.60 to 9.72 | −0.78 | 0.07 | 0.823 | Cl 81% |
| 102 | 9.82 to 9.86 | 0.08 | 0.01 | 0.817 | Cl 95% |
| 103 | 9.89 to 9.95 | 0.10 | 0.02 | 0.814 | Cl 87% |
| 104 | 10.68 to 10.75 | −0.27 | 0.00 | 0.788 | Cl 75% |
| 105 | 11.36 to 11.42 | 0.04 | 0.00 | 0.764 | Cl 76% |
| 106 | 16.13 to 16.14 | 0.10 | 0.00 | 0.590 | Cl 100% |
| 107 | 16.31 to 16.32 | 0.09 | 0.01 | 0.583 | Cl 100% |
| 108 | 16.33 to 16.34 | 0.05 | 0.01 | 0.583 | Cl 100% |

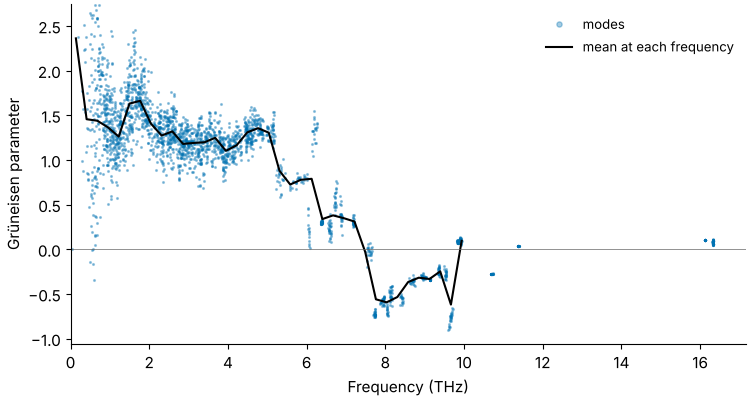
The volume Grüneisen parameters of 2,500 modes of S370 picked at random from the mesh, of which 10 lie outside the plot. A positive one softens as the crystal swells. Modes with a negative one hold 10.8% of the heat capacity at 300 K.

### Expansion to first order

Warming at a fixed cell builds up a thermal pressure, positive in compression, whose slope with temperature is Σ c·γᵢ/V over the modes, where c is a mode's heat capacity. Letting the cell yield turns that into α = S·Σ c·γ/V. At 300 K, Cv = 2.8363 k per atom and V = 28.117 Å³ per atom, so Cv/V = 1.3927 MPa/K.

| Direction | γ, weighted by heat capacity | Thermal pressure's slope (MPa/K) | α (10⁻⁶/K) |
| --- | --- | --- | --- |
| xx | 1.108 | 1.543 | 67.49 |
| yy | 0.989 | 1.377 | 29.28 |
| zz | 0.992 | 1.382 | 40.60 |
| yz | −0.096 | −0.134 | −32.40 |
| xz | −0.082 | −0.114 | −28.46 |
| xy | 0.148 | 0.206 | 63.36 |

The first three add up to a volume coefficient of 137.4×10⁻⁶/K, and the shears are engineering strains. The tensor's principal values are 9.4, 34.6, 93.3×10⁻⁶/K. Zero-point motion alone swells the static cell by 0.75% in volume. The heat capacity at constant pressure adds T·V·α·C·α, which is 0.1352 k per atom at 300 K.

| T (K) | γ = αBV/Cv | α along a (10⁻⁶/K) | along b | along c | α volume | Volume over the static one (%) | Cp (J/(K mol of atoms)) |
| --- | --- | --- | --- | --- | --- | --- | --- |
| 30 | 1.582 | 18.86 | 37.57 | 13.55 | 62.30 | 0.833 | 7.376 |
| 40 | 1.513 | 24.07 | 44.32 | 18.12 | 79.86 | 0.904 | 9.908 |
| 50 | 1.461 | 27.96 | 49.69 | 21.67 | 93.33 | 0.991 | 12.010 |
| 75 | 1.359 | 33.77 | 58.33 | 27.18 | 113.89 | 1.253 | 15.831 |
| 100 | 1.281 | 36.72 | 62.56 | 29.86 | 123.88 | 1.552 | 18.349 |
| 125 | 1.224 | 38.44 | 64.67 | 31.24 | 129.11 | 1.869 | 20.092 |
| 150 | 1.184 | 39.53 | 65.79 | 32.03 | 132.10 | 2.196 | 21.343 |
| 200 | 1.133 | 40.78 | 66.84 | 32.85 | 135.15 | 2.865 | 22.987 |
| 250 | 1.104 | 41.43 | 67.28 | 33.26 | 136.58 | 3.545 | 24.006 |
| 300 | 1.087 | 41.82 | 67.50 | 33.49 | 137.37 | 4.230 | 24.706 |
| 350 | 1.076 | 42.06 | 67.63 | 33.64 | 137.84 | 4.918 | 25.229 |

Under 30 K the mesh is too coarse for the few modes that count. By 400 K the strain from warming has passed 1.7% in the mean or 3% in one direction, and a theory of first order gives no value.

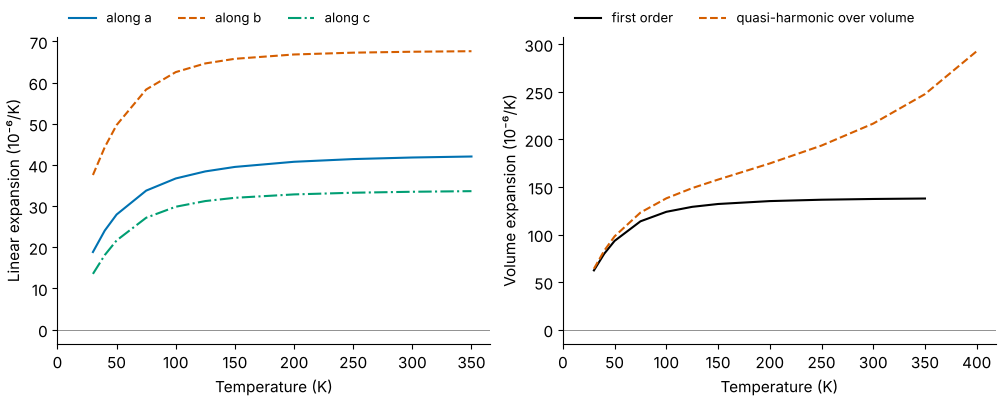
The coefficients of thermal expansion of S370, along the conventional cell's axes to first order (left) and of its volume (right). The first-order curves end before the strain from warming passes 1.7% in the mean or 3% in one direction. The quasi-harmonic curve ends where its least free energy leaves the volumes in the fit, or at 1,000 K.

### The quasi-harmonic approximation over volume

At each of these volumes the cell's shape and the atoms were relaxed in the static potential, and the phonons were calculated again. Energies are in meV per atom, the static one being measured from the static minimum.

| Change (%) | Volume (Å³/atom) | Static energy | Static pressure (GPa) | Lowest mode (THz) | Mean (THz) | Phonons' free energy at 0 K | 300 K | 600 K | 900 K | In the fit |
| --- | --- | --- | --- | --- | --- | --- | --- | --- | --- | --- |
| −3.5 | 27.133 | 1.34 | 0.460 | 0.14i | 4.267 | 26.47 | −50.51 | −212.07 | −413.43 | yes |
| −2.0 | 27.555 | 0.42 | 0.245 | 0.15i | 4.226 | 26.22 | −51.74 | −214.48 | −417.02 | yes |
| −1.0 | 27.836 | 0.10 | 0.116 | 0.14i | 4.202 | 26.06 | −52.54 | −216.06 | −419.39 | yes |
| 0.0 | 28.117 | 0.00 | 0.000 | 0.15i | 4.176 | 25.91 | −53.48 | −217.93 | −422.18 | yes |
| 1.0 | 28.398 | 0.09 | −0.104 | 0.15i | 4.156 | 25.78 | −54.11 | −219.17 | −424.04 | yes |
| 2.0 | 28.679 | 0.36 | −0.199 | 0.16i | 4.134 | 25.65 | −54.85 | −220.63 | −426.23 | yes |
| 3.5 | 29.101 | 1.05 | −0.322 | 0.16i | 4.103 | 25.45 | −56.04 | −222.99 | −429.75 | yes |
| 5.0 | 29.523 | 2.04 | −0.425 | 0.16i | 4.072 | 25.26 | −57.29 | −225.46 | −433.45 | yes |
| 7.0 | 30.085 | 3.72 | −0.531 | 0.18i | 4.036 | 25.04 | −58.91 | −228.67 | −438.26 | yes |
| 9.5 | 30.788 | 6.27 | −0.622 | 0.19i | 3.998 | 24.80 | −60.63 | −232.08 | −443.35 | yes |

Modes that are imaginary or under 0.1 THz are left out of the sums, and take their entropy with them. So the fit uses the longest run of volumes round the static one in which a real lowest mode keeps a third of its frequency, the share that is left out changes by under 0.05%, the cell relaxed, and the results lie on smooth curves.

The static energy is fitted by a third-order Birch–Murnaghan curve, which gives the calculated pressures within 0.01 GPa, and the phonons' free energy by a parabola, which misses it at 300 K by at most 0.132 meV per atom. Their sum F is least at the equilibrium volume. There B = V·∂²F/∂V², α = (∂s/∂V)/B with s the entropy, and Cp = Cv + T·V·B·α².

| T (K) | Volume (Å³/atom) | B (GPa) | α volume (10⁻⁶/K) | The same to first order | Cp (J/(K mol of atoms)) |
| --- | --- | --- | --- | --- | --- |
| 0 | 28.3282 | 10.6 | 0.0 | 0.0 | 0.000 |
| 50 | 28.3986 | 10.2 | 98.1 | 93.3 | 12.105 |
| 75 | 28.4781 | 9.9 | 123.1 | 113.9 | 15.921 |
| 100 | 28.5713 | 9.6 | 138.1 | 123.9 | 18.435 |
| 125 | 28.6746 | 9.3 | 148.8 | 129.1 | 20.183 |
| 150 | 28.7842 | 8.9 | 157.7 | 132.1 | 21.453 |
| 200 | 29.0245 | 8.2 | 174.7 | 135.1 | 23.173 |
| 250 | 29.2932 | 7.4 | 193.5 | 136.6 | 24.332 |
| 300 | 29.5938 | 6.6 | 216.6 | 137.4 | 25.261 |
| 350 | 29.9383 | 5.7 | 247.6 | 137.8 | 26.147 |
| 400 | 30.3432 | 4.8 | 292.7 | none | 27.160 |

By 450 K the least free energy has left the volumes in the fit, and no value is given.

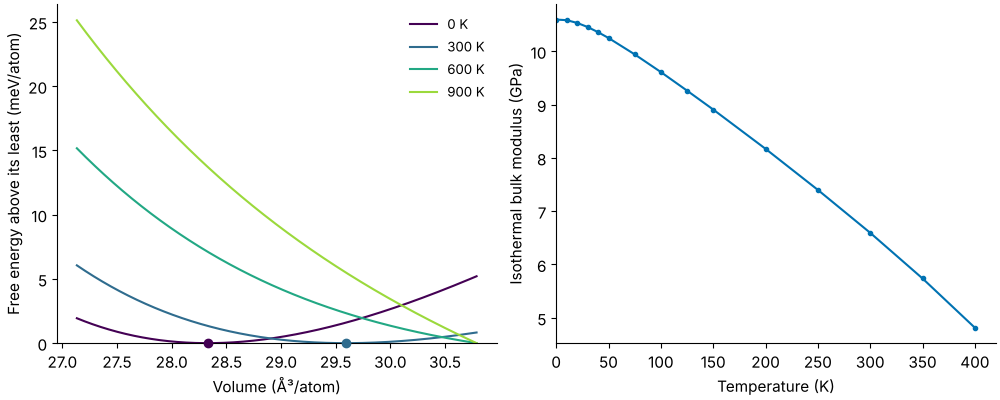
The fitted quasi-harmonic free energy of S370 against volume, each curve measured from its own lowest value, with a dot on each minimum that lies inside the range (left). The bulk modulus is the curvature at the minimum (right).

### Error bars

The first-order calculation was repeated with a supercell of 684 atoms, a mesh of 6×6×6 and strains of ±1.0%. Its lowest mode is 0.25i THz. At 300 K the two runs give the following.

| Run | α along a (10⁻⁶/K) | along b | along c | α volume | γ = αBV/Cv | Static B (GPa) | Cp (J/(K mol of atoms)) | Entropy (J/(K mol of atoms)) |
| --- | --- | --- | --- | --- | --- | --- | --- | --- |
| Main | 41.82 | 67.50 | 33.49 | 137.37 | 1.09 | 11.02 | 24.71 | 43.61 |
| Repeated | 57.04 | 31.87 | 30.06 | 138.50 | 1.10 | 11.07 | 24.71 | 43.59 |

The fit over volume was repeated without an outer volume.

| Fit | B (GPa) | α volume (10⁻⁶/K) |
| --- | --- | --- |
| All volumes | 6.59 | 216.63 |
| Without the smallest | 6.54 | 218.50 |

The potential was tested against r²SCAN+rVV10 (with parallel spins, and no U) in a cell of 36 atoms of S370, at rest and with every atom moved at random by about 0.06 Å along each axis, one way and then the opposite way. The part of the forces that changes sign is harmonic, and the part that keeps its sign is anharmonic.

| Part | DFT's rms force (eV/Å) | The potential's over DFT's, by least squares | Rms miss |
| --- | --- | --- | --- |
| Harmonic | 0.4687 | 1.02 | 8% |
| Anharmonic | 0.1111 | 1.02 | 5% |

Scaling each set of constants to match DFT gives a further row. The expansion goes as the cubic constants over the square of the harmonic ones, γ as their plain ratio, B as the harmonic ones, and the entropy as −1.5R times their logarithm.

| Value | Source | Arithmetic | Change |
| --- | --- | --- | --- |
| Volume expansion, first order (10⁻⁶/K) | supercell, mesh and strain | 138.50 − 137.37 | 1.13 |
| Volume expansion, first order (10⁻⁶/K) | the two theories | 216.63 − 137.37 | 79.26 |
| Volume expansion, first order (10⁻⁶/K) | the potential against DFT | 137.37 × (1.02²/1.02 − 1) | 2.75 |
| Volume expansion, quasi-harmonic over volume (10⁻⁶/K) | the two theories | 137.37 − 216.63 | −79.26 |
| Volume expansion, quasi-harmonic over volume (10⁻⁶/K) | the fit's range | 218.50 − 216.63 | 1.87 |
| Volume expansion, quasi-harmonic over volume (10⁻⁶/K) | the potential against DFT | 216.63 × (1.02²/1.02 − 1) | 4.33 |
| Grüneisen parameter, αBV/Cv | supercell, mesh and strain | 1.10 − 1.09 | 0.01 |
| Grüneisen parameter, αBV/Cv | the two theories | 79.26 × 0.0079, which is BV/Cv in 10⁶ K | 0.63 |
| Grüneisen parameter, αBV/Cv | the potential against DFT | 1.09 × (1.02/1.02 − 1) | 0.00 |
| Cp (J/(K mol of atoms)) | supercell, mesh and strain | 24.71 − 24.71 | 0.00 |
| Cp (J/(K mol of atoms)) | the expansion's bar | 2 × 79.32/137.37 × 1.12, which is Cp − Cv | 1.29 |
| Vibrational entropy (J/(K mol of atoms)) | supercell, mesh and strain | 43.59 − 43.61 | −0.02 |
| Vibrational entropy (J/(K mol of atoms)) | the potential against DFT | 1.5R × ln 1.02 | 0.25 |
| Static bulk modulus (GPa) | supercell, mesh and strain | 11.07 − 11.02 | 0.05 |
| Static bulk modulus (GPa) | the potential against DFT | 11.02 × (1/1.02 − 1) | −0.22 |
| Bulk modulus, quasi-harmonic over volume (GPa) | the fit's range | 6.54 − 6.59 | −0.05 |
| Bulk modulus, quasi-harmonic over volume (GPa) | the potential against DFT | 6.59 × (1/1.02 − 1) | −0.13 |

A value's bar is the root of the sum of the squares of its changes, and at least one in the last place that is printed.

## The polymorph's values

| At 300 K | Value | Error bar | The bar covers |
| --- | --- | --- | --- |
| Volume expansion, first order (10⁻⁶/K) | 137.4 | ±79.3 | supercell, mesh and strain; the two theories; the potential against DFT |
| Volume expansion, quasi-harmonic over volume (10⁻⁶/K) | 216.6 | ±79.4 | the two theories; the fit's range; the potential against DFT |
| Grüneisen parameter, αBV/Cv | 1.09 | ±0.63 | supercell, mesh and strain; the two theories; the potential against DFT |
| Cp (J/(K mol of atoms)) | 24.71 | ±1.29 | supercell, mesh and strain; the expansion's bar |
| Vibrational entropy (J/(K mol of atoms)) | 43.61 | ±0.25 | supercell, mesh and strain; the potential against DFT |
| Static bulk modulus (GPa) | 11.0 | ±0.2 | supercell, mesh and strain; the potential against DFT |
| Bulk modulus, quasi-harmonic over volume (GPa) | 6.6 | ±0.1 | the fit's range; the potential against DFT |
| Cp (J/(g K)) | 0.337 | ±0.018 | supercell, mesh and strain; the expansion's bar |
| Debye temperature of the hot limit, from the mean square frequency (K) | 333 | not calculated | nothing |

The linear expansion of S370 at 300 K, to first order and in 10⁻⁶/K, is:

| Run | Along a | Along b | Along c | Least principal value | Middle | Greatest |
| --- | --- | --- | --- | --- | --- | --- |
| Main | 41.8 | 67.5 | 33.5 | 9.4 | 34.6 | 93.3 |
| Repeated with other settings | 57.0 | 31.9 | 30.1 | 16.5 | 26.0 | 96.0 |

As a test, six supercells were drawn from the harmonic phonons' own distribution of displacements, with zero-point motion. This is the rms force that the harmonic constants miss in them, as a share of the whole, at the first of 100, 300 and 600 K where it passes 40%. The test's supercell is smaller than the phonons', and has harmonic constants of its own. A large share need not shift an element's mean frequency much.

| T (K) | All atoms of S370 | Cl | Hg | Bi |
| --- | --- | --- | --- | --- |
| 300 | 57% | 61% | 42% | 43% |

No bar covers anharmonicity beyond the quasi-harmonic level or the functional's error. The test against DFT enters only as overall ratios of the forces in a fixed cell, and strains nothing, so the potential's error can be far over these bars, most of all in the bulk modulus. With the force constants interpolated between the supercell's own wave vectors, S370 has imaginary modes down to 0.18i THz, which are left out of any sum that meets them. At q = (1/5, 1/10, 1/10) in the conventional cell's reciprocal axes, interpolation gives 0.18i THz, and a supercell that holds that wave vector gives 0.17 THz. So that mode is an artefact of the interpolation. The potential has no spins, so magnetic order, its heat capacity and its coupling to the lattice are left out. In S370 57% of the rms force at 300 K isn't harmonic, so its values at that temperature and above are rough. No separate long-range electric term is added to the phonons, so the splitting of longitudinal from transverse optical modes is missing at Γ and rough near it. Values above room temperature assume that the phase survives. Over all directions, the two runs' linear expansions of S370 differ by up to 42.5 × 10⁻⁶/K, or 51% of the range of the main run's principal values, so the anisotropy isn't resolved.
